# Bound pairs of defects: Cd5Bi6PbO18F6, polymorph F1

The nominal charges in Cd5Bi6PbO18F6 are Cd +2, Bi +5, Pb +2, O -2 and F -1.

Defects of opposite charge attract, and two antisites that undo each other can sit side by side. So the cheapest neutral exchanges or pairs of vacancies were put in one cell and relaxed, the first on its chosen site and the second on the nearest site of its kind. A vacancy near its own interstitial wasn't tried. Such a pair may heal, but where it doesn't it can be much cheaper than the two apart. Such a cell is neutral, but its dipole still meets its images. That is taken away as for two point charges, of the size that the two have when apart, in the static permittivity, and half of it joins the error bar, taken at their nominal charges if those are larger.

The supercell of 72 atoms, the settings of VASP's r²SCAN+rVV10, the formation energy and the crystal's chemical potentials are those of the native point defects. There the perfect cell's energy was −1349.2039 eV, and the band edges gave E_v = 1.828 eV and a gap of 1.51 eV.

## The F-on-O antisite with the O-on-F antisite

The two sites are 3.07 Å apart in the perfect crystal. VASP printed this energy after each step of the relaxation, in eV, and then these last iterations.

```
   1 F= -.13466931E+04 E0= -.13466931E+04  d E =-.930122E-06  mag=     8.0000
   1 F= -.13477787E+04 E0= -.13477787E+04  d E =-.134778E+04  mag=     7.9959
   2 F= -.13480293E+04 E0= -.13480293E+04  d E =-.134803E+04  mag=     7.9963
   3 F= -.13481027E+04 E0= -.13481027E+04  d E =-.134810E+04  mag=     7.9975
   4 F= -.13481322E+04 E0= -.13481322E+04  d E =-.134813E+04  mag=     8.0028
   5 F= -.13481508E+04 E0= -.13481508E+04  d E =-.134815E+04  mag=     8.0004
   6 F= -.13481581E+04 E0= -.13481581E+04  d E =-.134816E+04  mag=     7.9999
   7 F= -.13481626E+04 E0= -.13481626E+04  d E =-.134816E+04  mag=     7.9999
   8 F= -.13481659E+04 E0= -.13481659E+04  d E =-.134817E+04  mag=     7.9998
   9 F= -.13481680E+04 E0= -.13481680E+04  d E =-.134817E+04  mag=     7.9991
  10 F= -.13481706E+04 E0= -.13481706E+04  d E =-.134817E+04  mag=     7.9997
  11 F= -.13481730E+04 E0= -.13481730E+04  d E =-.134817E+04  mag=     7.9999
  12 F= -.13481747E+04 E0= -.13481747E+04  d E =-.134817E+04  mag=     7.9996
  13 F= -.13481766E+04 E0= -.13481766E+04  d E =-.134818E+04  mag=     7.9999
  14 F= -.13481784E+04 E0= -.13481784E+04  d E =-.134818E+04  mag=     8.0000
  15 F= -.13481805E+04 E0= -.13481805E+04  d E =-.134818E+04  mag=     7.9998
  16 F= -.13481814E+04 E0= -.13481814E+04  d E =-.134818E+04  mag=     7.9996
  17 F= -.13481850E+04 E0= -.13481850E+04  d E =-.134818E+04  mag=     7.9999
  18 F= -.13481852E+04 E0= -.13481852E+04  d E =-.134819E+04  mag=     8.0003
   1 F= -.13481876E+04 E0= -.13481876E+04  d E =-.517882E-30  mag=     8.0000
   1 F= -.13481568E+04 E0= -.13481568E+04  d E =-.395643E-20  mag=     8.0000
   1 F= -.13481903E+04 E0= -.13481903E+04  d E =-.102796E-32  mag=     8.0000

       N       E                     dE             d eps       ncg     rms          rms(c)
...
DAV:  10    -0.134819061645E+04    0.31870E-02   -0.45320E-02  1360   0.759E-01    0.249E-01
DAV:  11    -0.134819068407E+04   -0.67622E-04   -0.95568E-03  1192   0.288E-01    0.150E-01
DAV:  12    -0.134819048131E+04    0.20276E-03   -0.30456E-03  1280   0.145E-01    0.117E-01
DAV:  13    -0.134819066254E+04   -0.18123E-03   -0.18359E-03  1048   0.134E-01    0.130E-01
DAV:  14    -0.134819028210E+04    0.38045E-03   -0.13597E-03  1368   0.189E-01    0.681E-02
DAV:  15    -0.134819032435E+04   -0.42259E-04   -0.12321E-03   984   0.920E-02
   1 F= -.13481903E+04 E0= -.13481903E+04  d E =-.102796E-32  mag=     8.0000

  free  energy   TOTEN  =     -1348.19032435 eV
  energy  without entropy=    -1348.19032435  energy(sigma->0) =    -1348.19032435
```

With the other k-point the same atoms gave this.

```
   1 F= -.13481925E+04 E0= -.13481925E+04  d E =-.717605E-18  mag=     8.0004
```

Among the native defects, the two relaxed states gave these values.

| State | E_defect − E_perfect (eV) | Far atoms' constant (V) | E_corr (eV) | E_f against the pure elements, at E_F = 0 (eV) |
|---|---|---|---|---|
| F-on-O antisite at +1 | −2.159 | 0.036 | 0.087 | −3.06 |
| O-on-F antisite at −1 | 3.327 | 0.005 | 0.128 | 4.45 |

The pair's cell lies −1348.1903 − (−1349.2039) = 1.014 eV from the perfect one, and its largest force ended at 0.105 eV/Å. The relaxation and the second sampling of k took 36 min of wall time on 16 CPU cores. Far apart the two are cheapest at charges +1 and −1, where they cost (−2.159) + (0.087) + (3.327) + (0.128) = 1.383 eV, counting each one's difference and its correction. Two such point charges attract by 0.331 eV among their images and by 0.314 eV alone, so +0.017 eV is added to the pair's cell. Their binding energy is 1.383 − (1.030) = 0.35 ± 0.08 eV, where a positive value means that they attract. The error bar covers the k-points, the corrections and the three relaxations, and leaves out strain between images and the functional. An exchange adds and removes nothing, so the pair costs 1.03 eV under any conditions.

## The Cd-on-Pb antisite with the Pb-on-Cd antisite

The two sites are 3.36 Å apart in the perfect crystal. VASP printed this energy after each step of the relaxation, in eV, and then these last iterations.

```
   1 F= -.13465626E+04 E0= -.13465626E+04  d E =-.306320E-14  mag=     8.0000
   1 F= -.13478297E+04 E0= -.13478297E+04  d E =-.134783E+04  mag=     8.0000
   2 F= -.13483292E+04 E0= -.13483292E+04  d E =-.134833E+04  mag=     8.0000
   3 F= -.13484420E+04 E0= -.13484420E+04  d E =-.134844E+04  mag=     8.0000
   4 F= -.13485084E+04 E0= -.13485084E+04  d E =-.134851E+04  mag=     8.0000
   5 F= -.13485320E+04 E0= -.13485320E+04  d E =-.134853E+04  mag=     8.0000
   6 F= -.13485468E+04 E0= -.13485468E+04  d E =-.134855E+04  mag=     8.0000
   7 F= -.13485524E+04 E0= -.13485524E+04  d E =-.134855E+04  mag=     8.0000
   8 F= -.13485553E+04 E0= -.13485553E+04  d E =-.134856E+04  mag=     8.0000
   9 F= -.13485565E+04 E0= -.13485565E+04  d E =-.134856E+04  mag=     8.0000
  10 F= -.13485571E+04 E0= -.13485571E+04  d E =-.134856E+04  mag=     8.0000
  11 F= -.13485578E+04 E0= -.13485578E+04  d E =-.134856E+04  mag=     8.0000
  12 F= -.13485578E+04 E0= -.13485578E+04  d E =-.134856E+04  mag=     8.0000
   1 F= -.13485584E+04 E0= -.13485584E+04  d E =-.228944E-17  mag=     8.0000
   1 F= -.13482469E+04 E0= -.13482469E+04  d E =-.596219E-22  mag=     3.9977
   1 F= -.13485669E+04 E0= -.13485669E+04  d E =-.792066E-18  mag=     4.0008

       N       E                     dE             d eps       ncg     rms          rms(c)
...
DAV:  11    -0.134857256956E+04   -0.11009E-02   -0.10686E-01  1376   0.102E+00    0.619E-01
DAV:  12    -0.134857102198E+04    0.15476E-02   -0.17329E-02  1336   0.393E-01    0.455E-01
DAV:  13    -0.134856836357E+04    0.26584E-02   -0.13019E-02  1544   0.399E-01    0.262E-01
DAV:  14    -0.134856705730E+04    0.13063E-02   -0.52683E-03  1400   0.367E-01    0.162E-01
DAV:  15    -0.134856705244E+04    0.48610E-05   -0.37174E-03  1208   0.172E-01    0.128E-01
DAV:  16    -0.134856691152E+04    0.14093E-03   -0.44085E-04   832   0.991E-02
   1 F= -.13485669E+04 E0= -.13485669E+04  d E =-.792066E-18  mag=     4.0008

  free  energy   TOTEN  =     -1348.56691152 eV
  energy  without entropy=    -1348.56691152  energy(sigma->0) =    -1348.56691152
```

With the other k-point the same atoms gave this.

```
   1 F= -.13485744E+04 E0= -.13485744E+04  d E =-.220247E-22  mag=     4.0001
```

Among the native defects, the two relaxed states gave these values.

| State | E_defect − E_perfect (eV) | Far atoms' constant (V) | E_corr (eV) | E_f against the pure elements, at E_F = 0 (eV) |
|---|---|---|---|---|
| Cd-on-Pb antisite at −1 | 40.340 | 0.152 | 0.275 | 2.61 |
| Pb-on-Cd antisite at +1 | −38.598 | −0.151 | 0.274 | −0.31 |

The pair's cell lies −1348.5669 − (−1349.2039) = 0.637 eV from the perfect one, and its largest force ended at 0.039 eV/Å. The relaxation and the second sampling of k took 16 min of wall time on 16 CPU cores. Far apart the two are cheapest at charges −1 and +1, where they cost (40.340) + (0.275) + (−38.598) + (0.274) = 2.291 eV, counting each one's difference and its correction. Two such point charges attract by 0.302 eV among their images and by 0.280 eV alone, so +0.022 eV is added to the pair's cell. Their binding energy is 2.291 − (0.659) = 1.63 ± 0.09 eV, where a positive value means that they attract. The error bar covers the k-points, the corrections and the three relaxations, and leaves out strain between images and the functional. An exchange adds and removes nothing, so the pair costs 0.66 eV under any conditions.

At the undoped crystal's Fermi level at 600 K a lone defect can take another charge. In their lowest charges there, the two cost 1.78 eV when fixed by the rival phases, so against those the neutral pair is bound by 1.13 eV. A charged pair wasn't tried, and could bind more.

## The Cd vacancy with the O vacancy

The two sites are 2.17 Å apart in the perfect crystal. VASP printed this energy after each step of the relaxation, in eV, and then these last iterations.

```
   1 F= -.13161740E+04 E0= -.13161740E+04  d E =-.491949E-04  mag=     8.0032
   1 F= -.13177953E+04 E0= -.13177953E+04  d E =-.131780E+04  mag=     8.0000
   2 F= -.13181915E+04 E0= -.13181915E+04  d E =-.131819E+04  mag=     8.0000
   3 F= -.13183887E+04 E0= -.13183887E+04  d E =-.131839E+04  mag=     8.0000
   4 F= -.13184708E+04 E0= -.13184708E+04  d E =-.131847E+04  mag=     8.0000
   5 F= -.13185016E+04 E0= -.13185016E+04  d E =-.131850E+04  mag=     8.0000
   6 F= -.13185814E+04 E0= -.13185814E+04  d E =-.131858E+04  mag=     8.0000
   7 F= -.13186469E+04 E0= -.13186469E+04  d E =-.131865E+04  mag=     8.0000
   8 F= -.13187092E+04 E0= -.13187092E+04  d E =-.131871E+04  mag=     8.0000
   9 F= -.13187689E+04 E0= -.13187689E+04  d E =-.131877E+04  mag=     8.0000
  10 F= -.13188358E+04 E0= -.13188358E+04  d E =-.131884E+04  mag=     8.0000
  11 F= -.13189402E+04 E0= -.13189402E+04  d E =-.131894E+04  mag=     8.0000
  12 F= -.13190257E+04 E0= -.13190257E+04  d E =-.131903E+04  mag=     8.0000
  13 F= -.13191127E+04 E0= -.13191127E+04  d E =-.131911E+04  mag=     8.0000
  14 F= -.13192264E+04 E0= -.13192264E+04  d E =-.131923E+04  mag=     8.0000
  15 F= -.13192906E+04 E0= -.13192906E+04  d E =-.131929E+04  mag=     8.0000
  16 F= -.13193431E+04 E0= -.13193431E+04  d E =-.131934E+04  mag=     8.0000
  17 F= -.13193710E+04 E0= -.13193710E+04  d E =-.131937E+04  mag=     8.0000
  18 F= -.13193910E+04 E0= -.13193910E+04  d E =-.131939E+04  mag=     8.0000
  19 F= -.13194051E+04 E0= -.13194051E+04  d E =-.131941E+04  mag=     8.0000
  20 F= -.13194195E+04 E0= -.13194195E+04  d E =-.131942E+04  mag=     8.0000
  21 F= -.13194342E+04 E0= -.13194342E+04  d E =-.131943E+04  mag=     8.0000
  22 F= -.13194432E+04 E0= -.13194432E+04  d E =-.131944E+04  mag=     8.0000
  23 F= -.13194484E+04 E0= -.13194484E+04  d E =-.131945E+04  mag=     8.0000
  24 F= -.13194513E+04 E0= -.13194513E+04  d E =-.131945E+04  mag=     8.0000
   1 F= -.13194527E+04 E0= -.13194527E+04  d E =-.747766E-21  mag=     8.0000
   1 F= -.13193872E+04 E0= -.13193872E+04  d E =-.509224E-15  mag=     8.0000
   1 F= -.13194538E+04 E0= -.13194538E+04  d E =-.158826E-19  mag=     8.0000
   1 F= -.13194355E+04 E0= -.13194355E+04  d E =-.150171E-23  mag=     8.0000
   1 F= -.13194529E+04 E0= -.13194529E+04  d E =-.659583E-20  mag=     8.0000

       N       E                     dE             d eps       ncg     rms          rms(c)
...
DAV:   6    -0.131945521979E+04   -0.21728E-01   -0.20200E-01  1256   0.113E+00    0.971E-01
DAV:   7    -0.131945662210E+04   -0.14023E-02   -0.26221E-02  1320   0.355E-01    0.862E-01
DAV:   8    -0.131945289557E+04    0.37265E-02   -0.23111E-02  1176   0.481E-01    0.357E-01
DAV:   9    -0.131945304746E+04   -0.15188E-03   -0.61085E-03  1232   0.231E-01    0.230E-01
DAV:  10    -0.131945279657E+04    0.25089E-03   -0.38356E-03  1136   0.200E-01    0.671E-02
DAV:  11    -0.131945286360E+04   -0.67028E-04   -0.77203E-04   976   0.754E-02
   1 F= -.13194529E+04 E0= -.13194529E+04  d E =-.659583E-20  mag=     8.0000

  free  energy   TOTEN  =     -1319.45286360 eV
  energy  without entropy=    -1319.45286360  energy(sigma->0) =    -1319.45286360
```

With the other k-point the same atoms gave this.

```
   1 F= -.13194593E+04 E0= -.13194593E+04  d E =-.257455E-36  mag=     8.0002
```

Among the native defects, the two relaxed states gave these values.

| State | E_defect − E_perfect (eV) | Far atoms' constant (V) | E_corr (eV) | E_f against the pure elements, at E_F = 0 (eV) |
|---|---|---|---|---|
| Cd vacancy at −2 | 28.401 | 0.063 | 0.619 | 5.65 |
| O vacancy at +2 | 2.104 | 0.090 | 0.313 | 0.40 |

The pair's cell lies −1319.4529 − (−1349.2039) = 29.751 eV from the perfect one, and its largest force ended at 0.074 eV/Å. The relaxation and the second sampling of k took 84 min of wall time on 16 CPU cores. Far apart the two are cheapest at charges −2 and +2, where they cost (28.401) + (0.619) + (2.104) + (0.313) = 31.437 eV, counting each one's difference and its correction. Two such point charges attract by 1.589 eV among their images and by 1.549 eV alone, so +0.040 eV is added to the pair's cell. Their binding energy is 31.437 − (29.791) = 1.65 ± 0.35 eV, where a positive value means that they attract. The error bar covers the k-points, the corrections and the three relaxations, and leaves out strain between images and the functional. With the removed atoms returned to their reservoirs, the pair costs 1.83 eV when fixed by the rival phases.

At the undoped crystal's Fermi level at 600 K a lone defect can take another charge. In their lowest charges there, the two cost 2.56 eV when fixed by the rival phases, so against those the neutral pair is bound by 0.73 eV. A charged pair wasn't tried, and could bind more.

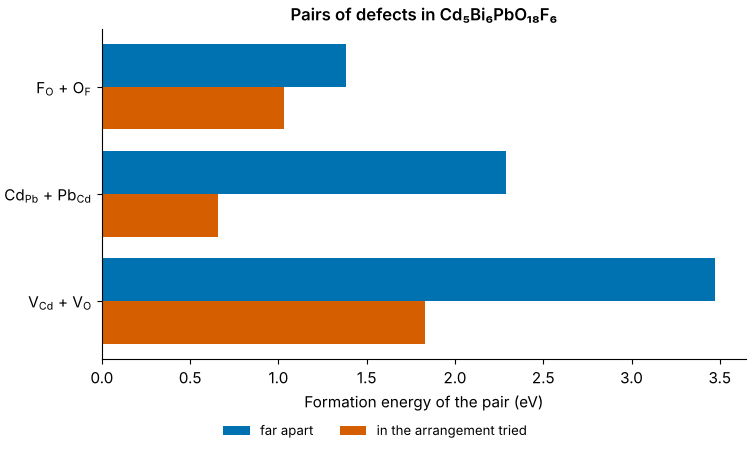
Each neutral pair's formation energy with its two defects far apart, and with the second on the nearest site of its kind to the first one's chosen site, which needn't be the closest pair in the crystal. The difference is their binding energy. A subscript is the site.

One arrangement of each pair was tried: the first defect on its chosen site, and the second on the nearest to that, which needn't be its own best. Another may bind more strongly.
